# The melt: density, structure, diffusion and viscosity: Mn2NiHgO6, polymorph S2

The nominal charges in Mn2NiHgO6 are Mn +4, Ni +2, Hg +2 and O -2.

Classical molecular dynamics of the melt in a learned interatomic potential, with diffusion from mean squared displacements and viscosity from the Green–Kubo relation. A melt has no memory of a polymorph, so this holds for the composition. The box holds 360 atoms for 82 ps, so the melt cannot part into two liquids or lose a gas as a real one might, and diffusion in so small a box is somewhat too slow. The nuclei are classical, and the potential has no explicit electrons.

A box of 360 atoms was melted at 2440 K and drawn out into a cube. Copies were run at 1.05, 1.2 and 1.35 times 2070 K, from which a slab of polymorph S2 showed signs of melting beside its melt in the runs on the crystal. The melting point may lie well below that. Each settled for 12 ps and was measured for 20 ps at zero pressure, and then ran for 50 ps at its mean volume with a weak thermostat. The time step was 2 fs.

A run is left out if it swelled to over 2.5 times the volume of the crystal at rest, as when something boils off, or if its volume drifted steadily by over 6% from the first three tenths of the measured stretch to the last three. So is any run hotter than one that swelled.

| T (K) | Volume over the crystal's | Drift (%) | Kept |
| --- | --- | --- | --- |
| 2170 | 1.59 ± 0.03 | -2.5 | yes |
| 2480 | 1.81 ± 0.04 | 5.3 | yes |
| 2790 | 2.35 ± 0.47 | 55.6 | no |

At 2480 K the volume still changed by over 3%, so the values there are rough.

## Density and heat capacity

The enthalpy is measured from the crystal at rest, whose volume is 10.44 Å³ per atom. Errors are from five blocks, and are doubled, since a melt's blocks are correlated. The density is 1.66054 × 46.516/V, where 46.516 is the mean atomic mass.

| T set (K) | T found (K) | Enthalpy (meV/atom) | V (Å³/atom) | Density (g/cm³) |
| --- | --- | --- | --- | --- |
| 2170 | 2183 | 1009.3 ± 15.1 | 16.56 ± 0.30 | 4.663 ± 0.084 |
| 2480 | 2496 | 1146.9 ± 15.0 | 18.89 ± 0.44 | 4.089 ± 0.094 |

A melt that is still settling, or boiling, shows a drift. These are successive tenths of each measured stretch, as the enthalpy and V.

| Tenth | 2170 K | 2480 K |
| --- | --- | --- |
| 1 | 977.8, 16.37 | 1170.3, 18.05 |
| 2 | 1003.6, 16.83 | 1175.1, 19.19 |
| 3 | 1037.8, 16.56 | 1147.6, 18.41 |
| 4 | 1031.2, 16.90 | 1157.1, 18.79 |
| 5 | 1012.6, 16.96 | 1132.0, 19.23 |
| 6 | 1020.9, 17.05 | 1135.3, 18.73 |
| 7 | 1009.7, 16.43 | 1129.0, 17.88 |
| 8 | 1000.1, 16.21 | 1160.2, 19.19 |
| 9 | 994.0, 16.23 | 1138.8, 19.79 |
| 10 | 1005.7, 16.08 | 1123.3, 19.61 |

A straight line's slope is Σ (T − T̄) y / Σ (T − T̄)², with the temperatures found, and its error is from the points' errors or their scatter, whichever is larger. With y = ln V the expansion is 20.55/48984 = 420 ± 94 × 10⁻⁶/K, and with y the enthalpy the heat capacity is 21525/48984 = 0.4394 meV/K per atom, or 5.10 ± 0.79 k.

## Structure

g(r) is the density of one element's atoms at a distance r from another's, over their mean density. It was gathered in steps of 0.05 Å, and is printed in steps of 0.1 Å from the first that isn't empty.

At 2170 K:

| r (Å) | O–O | O–Mn | O–Ni | O–Hg | Mn–Mn | Mn–Ni | Mn–Hg | Ni–Ni | Ni–Hg | Hg–Hg |
| --- | --- | --- | --- | --- | --- | --- | --- | --- | --- | --- |
| 1.05 | 0.01 | 0 | 0 | 0 | 0 | 0 | 0 | 0 | 0 | 0 |
| 1.15 | 0.61 | 0 | 0 | 0 | 0 | 0 | 0 | 0 | 0 | 0 |
| 1.25 | 0.84 | 0 | 0 | 0 | 0 | 0 | 0 | 0 | 0 | 0 |
| 1.35 | 0.17 | 0 | 0 | 0 | 0 | 0 | 0 | 0 | 0 | 0 |
| 1.45 | 0.05 | 0.03 | 0 | 0 | 0 | 0 | 0 | 0 | 0 | 0 |
| 1.55 | 0.02 | 0.71 | 0.11 | 0 | 0 | 0 | 0 | 0 | 0 | 0 |
| 1.65 | 0.01 | 2.61 | 1.08 | 0 | 0 | 0 | 0 | 0 | 0 | 0 |
| 1.75 | 0.01 | 4.68 | 3.29 | 0.03 | 0 | 0 | 0 | 0 | 0 | 0 |
| 1.85 | 0.01 | 5.37 | 4.70 | 0.40 | 0 | 0 | 0 | 0 | 0 | 0 |
| 1.95 | 0.01 | 4.52 | 4.45 | 1.32 | 0 | 0 | 0 | 0 | 0 | 0 |
| 2.05 | 0.04 | 3.07 | 3.39 | 2.03 | 0 | 0 | 0 | 0.01 | 0 | 0 |
| 2.15 | 0.11 | 1.95 | 2.06 | 1.99 | 0 | 0.01 | 0 | 0.05 | 0.01 | 0 |
| 2.25 | 0.30 | 1.17 | 1.33 | 1.64 | 0.01 | 0.06 | 0 | 0.16 | 0.03 | 0.01 |
| 2.35 | 0.58 | 0.81 | 0.88 | 1.36 | 0.05 | 0.22 | 0.02 | 0.45 | 0.09 | 0.14 |
| 2.45 | 0.99 | 0.58 | 0.62 | 1.11 | 0.13 | 0.47 | 0.02 | 0.74 | 0.19 | 0.58 |
| 2.55 | 1.33 | 0.45 | 0.54 | 1.02 | 0.34 | 0.81 | 0.11 | 1.00 | 0.45 | 1.08 |
| 2.65 | 1.66 | 0.39 | 0.48 | 0.89 | 0.74 | 1.39 | 0.21 | 1.53 | 0.67 | 1.22 |
| 2.75 | 1.76 | 0.38 | 0.47 | 0.91 | 1.19 | 1.72 | 0.39 | 2.04 | 0.83 | 1.16 |
| 2.85 | 1.79 | 0.36 | 0.50 | 0.82 | 1.59 | 2.10 | 0.69 | 2.14 | 1.01 | 1.34 |
| 2.95 | 1.70 | 0.40 | 0.49 | 0.83 | 1.97 | 2.33 | 0.97 | 2.30 | 1.31 | 1.40 |
| 3.05 | 1.53 | 0.43 | 0.53 | 0.79 | 2.08 | 2.28 | 1.27 | 1.98 | 1.49 | 1.50 |
| 3.15 | 1.36 | 0.47 | 0.59 | 0.80 | 2.23 | 2.30 | 1.47 | 2.05 | 1.59 | 1.37 |
| 3.25 | 1.24 | 0.53 | 0.61 | 0.81 | 2.05 | 2.23 | 1.69 | 2.01 | 1.66 | 1.46 |
| 3.35 | 1.15 | 0.62 | 0.73 | 0.83 | 2.05 | 2.11 | 1.75 | 1.81 | 1.67 | 1.59 |
| 3.45 | 1.11 | 0.69 | 0.78 | 0.83 | 1.93 | 1.93 | 1.69 | 1.68 | 1.73 | 1.32 |
| 3.55 | 1.08 | 0.77 | 0.87 | 0.81 | 1.87 | 1.66 | 1.81 | 1.68 | 1.62 | 1.42 |
| 3.65 | 1.06 | 0.83 | 0.92 | 0.88 | 1.55 | 1.47 | 1.61 | 1.57 | 1.39 | 1.35 |
| 3.75 | 1.01 | 0.94 | 0.98 | 0.89 | 1.36 | 1.32 | 1.48 | 1.25 | 1.33 | 1.13 |
| 3.85 | 0.96 | 1.04 | 1.13 | 0.91 | 1.10 | 1.04 | 1.46 | 1.04 | 1.15 | 1.22 |
| 3.95 | 0.92 | 1.13 | 1.14 | 0.97 | 0.89 | 0.90 | 1.28 | 0.92 | 1.13 | 1.23 |
| 4.05 | 0.88 | 1.21 | 1.22 | 0.96 | 0.77 | 0.79 | 1.07 | 0.85 | 1.07 | 1.03 |
| 4.15 | 0.83 | 1.31 | 1.30 | 1.04 | 0.72 | 0.76 | 1.07 | 0.75 | 0.92 | 1.08 |
| 4.25 | 0.80 | 1.35 | 1.33 | 1.04 | 0.68 | 0.68 | 1.02 | 0.82 | 0.91 | 0.85 |
| 4.35 | 0.80 | 1.40 | 1.36 | 1.09 | 0.63 | 0.68 | 1.00 | 0.66 | 0.91 | 0.93 |
| 4.45 | 0.78 | 1.37 | 1.36 | 1.13 | 0.68 | 0.69 | 0.90 | 0.70 | 0.87 | 0.80 |
| 4.55 | 0.80 | 1.35 | 1.31 | 1.15 | 0.68 | 0.72 | 0.85 | 0.70 | 0.78 | 0.76 |
| 4.65 | 0.85 | 1.29 | 1.27 | 1.22 | 0.67 | 0.72 | 0.83 | 0.75 | 0.79 | 0.80 |
| 4.75 | 0.88 | 1.20 | 1.21 | 1.22 | 0.70 | 0.78 | 0.85 | 0.82 | 0.83 | 0.77 |
| 4.85 | 0.93 | 1.17 | 1.16 | 1.17 | 0.80 | 0.86 | 0.84 | 0.85 | 0.85 | 0.68 |
| 4.95 | 0.98 | 1.10 | 1.09 | 1.16 | 0.84 | 0.90 | 0.84 | 0.96 | 0.88 | 0.79 |
| 5.05 | 1.01 | 1.04 | 1.05 | 1.12 | 0.91 | 0.95 | 0.88 | 0.94 | 0.91 | 0.84 |
| 5.15 | 1.05 | 1.00 | 0.97 | 1.10 | 1.01 | 1.05 | 0.90 | 1.10 | 0.88 | 0.74 |
| 5.25 | 1.08 | 0.96 | 0.93 | 1.06 | 1.02 | 1.04 | 0.95 | 1.11 | 0.94 | 0.77 |
| 5.35 | 1.10 | 0.93 | 0.93 | 1.00 | 1.10 | 1.16 | 0.97 | 1.12 | 1.04 | 0.84 |
| 5.45 | 1.11 | 0.89 | 0.92 | 0.99 | 1.15 | 1.16 | 0.99 | 1.17 | 1.00 | 0.87 |
| 5.55 | 1.12 | 0.87 | 0.89 | 0.97 | 1.23 | 1.27 | 1.05 | 1.27 | 1.06 | 0.82 |
| 5.65 | 1.11 | 0.85 | 0.87 | 0.95 | 1.25 | 1.27 | 1.04 | 1.32 | 1.04 | 0.96 |
| 5.75 | 1.12 | 0.85 | 0.88 | 0.95 | 1.24 | 1.26 | 1.09 | 1.20 | 1.04 | 1.00 |
| 5.85 | 1.10 | 0.85 | 0.87 | 0.92 | 1.25 | 1.25 | 1.13 | 1.19 | 1.12 | 0.91 |
| 5.95 | 1.07 | 0.86 | 0.90 | 0.93 | 1.18 | 1.24 | 1.14 | 1.28 | 1.17 | 0.92 |

At 2480 K:

| r (Å) | O–O | O–Mn | O–Ni | O–Hg | Mn–Mn | Mn–Ni | Mn–Hg | Ni–Ni | Ni–Hg | Hg–Hg |
| --- | --- | --- | --- | --- | --- | --- | --- | --- | --- | --- |
| 1.05 | 0.02 | 0 | 0 | 0 | 0 | 0 | 0 | 0 | 0 | 0 |
| 1.15 | 1.03 | 0 | 0 | 0 | 0 | 0 | 0 | 0 | 0 | 0 |
| 1.25 | 1.49 | 0 | 0 | 0 | 0 | 0 | 0 | 0 | 0 | 0 |
| 1.35 | 0.29 | 0 | 0 | 0 | 0 | 0 | 0 | 0 | 0 | 0 |
| 1.45 | 0.06 | 0.08 | 0.01 | 0 | 0 | 0 | 0 | 0 | 0 | 0 |
| 1.55 | 0.03 | 0.84 | 0.21 | 0 | 0 | 0 | 0 | 0 | 0 | 0 |
| 1.65 | 0.02 | 2.84 | 1.38 | 0 | 0 | 0 | 0 | 0 | 0 | 0 |
| 1.75 | 0.01 | 4.92 | 3.92 | 0.04 | 0 | 0 | 0 | 0 | 0 | 0 |
| 1.85 | 0.01 | 5.57 | 5.03 | 0.31 | 0 | 0 | 0 | 0 | 0 | 0 |
| 1.95 | 0.02 | 4.74 | 4.74 | 1.05 | 0 | 0 | 0 | 0.02 | 0 | 0 |
| 2.05 | 0.06 | 3.39 | 3.39 | 1.51 | 0 | 0 | 0 | 0.03 | 0 | 0 |
| 2.15 | 0.15 | 2.18 | 2.24 | 1.56 | 0 | 0.03 | 0.01 | 0.16 | 0.01 | 0.01 |
| 2.25 | 0.31 | 1.41 | 1.43 | 1.33 | 0.03 | 0.12 | 0 | 0.38 | 0.07 | 0 |
| 2.35 | 0.63 | 0.99 | 1.00 | 1.18 | 0.09 | 0.34 | 0.02 | 0.56 | 0.23 | 0.25 |
| 2.45 | 1.03 | 0.74 | 0.74 | 1.05 | 0.21 | 0.70 | 0.07 | 0.99 | 0.54 | 0.82 |
| 2.55 | 1.39 | 0.56 | 0.61 | 0.94 | 0.53 | 1.17 | 0.21 | 1.38 | 0.52 | 1.59 |
| 2.65 | 1.66 | 0.51 | 0.56 | 0.92 | 1.05 | 1.73 | 0.37 | 1.79 | 0.80 | 1.90 |
| 2.75 | 1.77 | 0.47 | 0.56 | 0.83 | 1.48 | 2.16 | 0.55 | 1.87 | 1.04 | 2.06 |
| 2.85 | 1.80 | 0.44 | 0.56 | 0.86 | 1.95 | 2.48 | 0.78 | 2.41 | 1.03 | 1.87 |
| 2.95 | 1.68 | 0.47 | 0.60 | 0.86 | 2.16 | 2.65 | 1.05 | 2.18 | 1.16 | 1.63 |
| 3.05 | 1.57 | 0.51 | 0.63 | 0.83 | 2.33 | 2.68 | 1.16 | 2.40 | 1.34 | 1.58 |
| 3.15 | 1.43 | 0.56 | 0.69 | 0.90 | 2.38 | 2.61 | 1.36 | 2.29 | 1.33 | 1.60 |
| 3.25 | 1.31 | 0.60 | 0.75 | 0.85 | 2.36 | 2.62 | 1.53 | 2.29 | 1.52 | 1.37 |
| 3.35 | 1.24 | 0.66 | 0.83 | 0.88 | 2.37 | 2.46 | 1.66 | 2.05 | 1.52 | 1.36 |
| 3.45 | 1.20 | 0.77 | 0.95 | 0.89 | 2.21 | 2.23 | 1.68 | 1.97 | 1.37 | 1.36 |
| 3.55 | 1.15 | 0.85 | 0.94 | 0.90 | 1.97 | 2.01 | 1.56 | 1.74 | 1.51 | 1.28 |
| 3.65 | 1.12 | 0.91 | 1.02 | 0.89 | 1.81 | 1.84 | 1.52 | 1.72 | 1.33 | 1.28 |
| 3.75 | 1.07 | 0.99 | 1.09 | 0.91 | 1.57 | 1.56 | 1.45 | 1.48 | 1.19 | 1.17 |
| 3.85 | 1.00 | 1.09 | 1.18 | 0.93 | 1.32 | 1.37 | 1.29 | 1.15 | 1.09 | 1.06 |
| 3.95 | 0.96 | 1.18 | 1.27 | 0.92 | 1.13 | 1.18 | 1.24 | 1.16 | 1.04 | 1.28 |
| 4.05 | 0.90 | 1.31 | 1.35 | 1.01 | 1.00 | 1.01 | 1.18 | 1.01 | 0.93 | 1.01 |
| 4.15 | 0.87 | 1.37 | 1.41 | 0.97 | 0.91 | 0.97 | 1.09 | 1.07 | 0.95 | 1.07 |
| 4.25 | 0.82 | 1.44 | 1.45 | 1.06 | 0.83 | 0.91 | 1.06 | 0.97 | 0.91 | 0.93 |
| 4.35 | 0.84 | 1.45 | 1.46 | 1.09 | 0.87 | 0.89 | 1.07 | 1.00 | 0.87 | 0.90 |
| 4.45 | 0.84 | 1.45 | 1.46 | 1.12 | 0.83 | 0.92 | 0.96 | 0.99 | 0.84 | 0.89 |
| 4.55 | 0.84 | 1.43 | 1.44 | 1.15 | 0.78 | 0.87 | 0.91 | 1.08 | 0.85 | 0.96 |
| 4.65 | 0.88 | 1.39 | 1.33 | 1.14 | 0.86 | 0.94 | 0.96 | 0.94 | 0.89 | 0.90 |
| 4.75 | 0.90 | 1.31 | 1.29 | 1.16 | 0.85 | 0.98 | 0.92 | 1.08 | 0.81 | 0.89 |
| 4.85 | 0.96 | 1.25 | 1.24 | 1.14 | 0.99 | 1.01 | 0.95 | 1.08 | 0.84 | 0.94 |
| 4.95 | 0.99 | 1.19 | 1.16 | 1.13 | 0.97 | 1.10 | 0.98 | 1.22 | 0.85 | 0.92 |
| 5.05 | 1.05 | 1.10 | 1.13 | 1.12 | 1.11 | 1.19 | 0.95 | 1.22 | 0.83 | 0.87 |
| 5.15 | 1.07 | 1.08 | 1.07 | 1.08 | 1.15 | 1.26 | 0.95 | 1.23 | 0.89 | 0.85 |
| 5.25 | 1.11 | 1.05 | 1.06 | 1.06 | 1.18 | 1.29 | 0.97 | 1.40 | 0.95 | 0.88 |
| 5.35 | 1.11 | 1.01 | 1.03 | 1.04 | 1.24 | 1.27 | 1.07 | 1.33 | 0.99 | 0.96 |
| 5.45 | 1.13 | 0.98 | 0.97 | 0.99 | 1.26 | 1.39 | 1.01 | 1.48 | 1.02 | 0.92 |
| 5.55 | 1.14 | 0.94 | 0.98 | 0.98 | 1.39 | 1.46 | 1.04 | 1.49 | 1.06 | 0.90 |
| 5.65 | 1.13 | 0.94 | 0.96 | 0.98 | 1.41 | 1.47 | 1.04 | 1.48 | 1.04 | 0.94 |
| 5.75 | 1.14 | 0.92 | 0.96 | 0.96 | 1.39 | 1.50 | 1.09 | 1.38 | 1.15 | 0.91 |
| 5.85 | 1.12 | 0.92 | 0.99 | 0.97 | 1.43 | 1.42 | 1.12 | 1.55 | 1.19 | 0.99 |
| 5.95 | 1.11 | 0.92 | 0.97 | 0.97 | 1.38 | 1.45 | 1.11 | 1.42 | 1.07 | 0.98 |

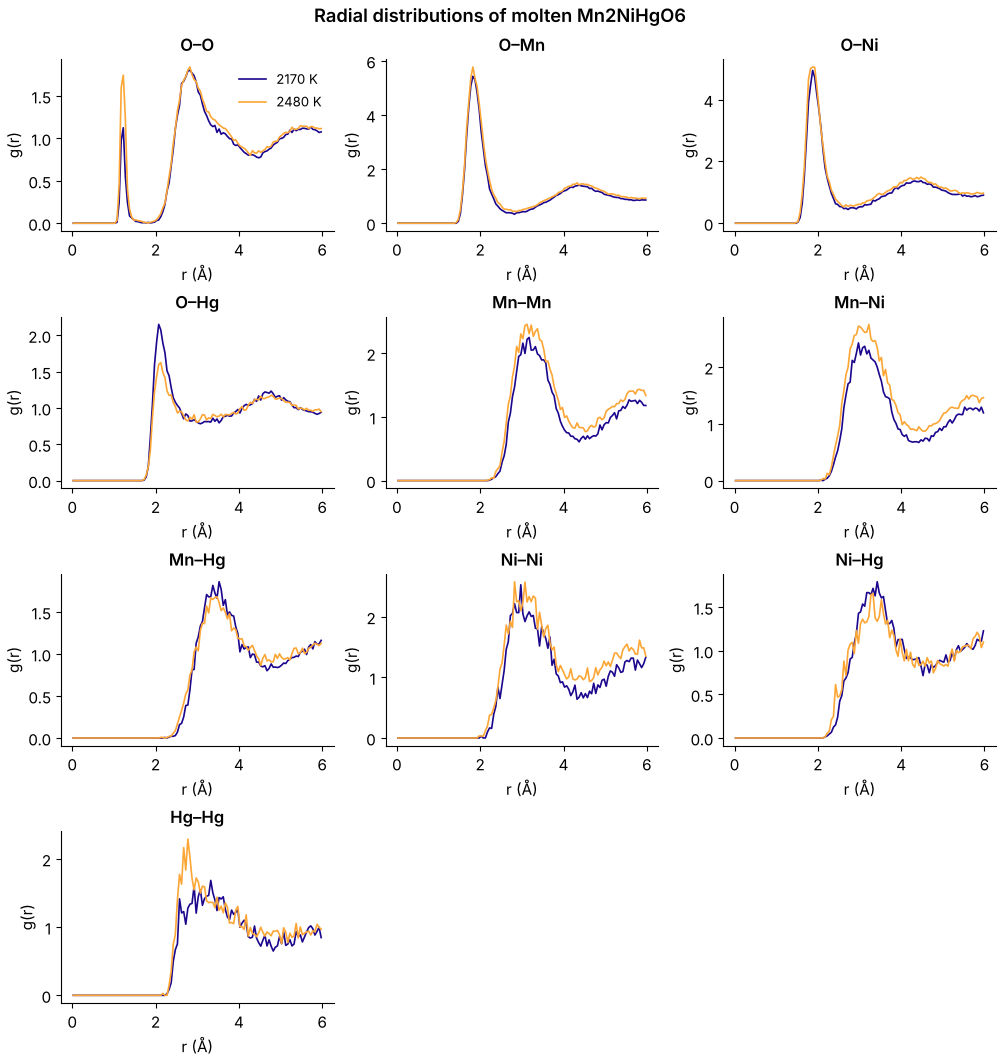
The radial distribution of each pair of elements in molten Mn2NiHgO6, at 2170 and 2480 K.

The number of neighbours is the integral of 4πr²ρ g(r) out to the minimum after the first peak, on the finer steps. A peak under 0.8 doesn't count, and a pair is left out unless g(r), smoothed, then falls to under 1 and under 0.6 of the peak within the range gathered.

| T (K) | Pair | Peak (Å) | Height | Minimum (Å) | Of the second round the first | Of the first round the second |
| --- | --- | --- | --- | --- | --- | --- |
| 2170 | O–O | 2.83 | 1.8 | 4.50 | 13.12 | 13.12 |
| 2480 | O–O | 1.23 | 1.7 | 1.85 | 0.18 | 0.18 |
| 2170 | O–Mn | 1.83 | 5.4 | 2.85 | 1.58 | 4.75 |
| 2480 | O–Mn | 1.83 | 5.8 | 2.90 | 1.57 | 4.70 |
| 2170 | O–Ni | 1.88 | 4.9 | 2.75 | 0.71 | 4.27 |
| 2480 | O–Ni | 1.88 | 5.1 | 2.75 | 0.69 | 4.12 |
| 2170 | O–Hg | 2.08 | 2.2 | 3.10 | 0.66 | 3.99 |
| 2480 | O–Hg | 2.12 | 1.6 | 3.00 | 0.48 | 2.86 |
| 2170 | Mn–Mn | 3.18 | 2.2 | 4.40 | 4.55 | 4.55 |
| 2480 | Mn–Mn | 3.12 | 2.5 | 4.55 | 5.03 | 5.03 |
| 2170 | Mn–Ni | 2.98 | 2.4 | 4.35 | 2.41 | 4.82 |
| 2480 | Mn–Ni | 2.98 | 2.7 | 4.55 | 2.81 | 5.63 |
| 2170 | Mn–Hg | 3.53 | 1.9 | 4.70 | 2.56 | 5.11 |
| 2480 | Mn–Hg | 3.48 | 1.7 | 4.80 | 2.39 | 4.77 |
| 2170 | Ni–Ni | 2.98 | 2.5 | 4.50 | 2.55 | 2.55 |
| 2480 | Ni–Ni | 3.08 | 2.6 | 4.35 | 2.42 | 2.42 |
| 2170 | Ni–Hg | 3.43 | 1.8 | 4.60 | 2.39 | 2.39 |
| 2480 | Ni–Hg | 3.33 | 1.7 | 4.80 | 2.25 | 2.25 |
| 2170 | Hg–Hg | 3.33 | 1.7 | 4.85 | 2.73 | 2.73 |
| 2480 | Hg–Hg | 2.78 | 2.3 | 5.00 | 2.84 | 2.84 |

The same integral, out to about a covalent bond's length, shows bonds between elements that were given negative nominal charges, which those charges don't allow for. The crystal's are counted for as many atoms. All runs began from one melt, so any beyond the crystal's may have formed while that was made.

| T (K) | Pair | Within (Å) | Bonds in the box |
| --- | --- | --- | --- |
| crystal at rest | O–O | 1.70 | 0.0 |
| 2170 | O–O | 1.70 | 12.8 |
| 2480 | O–O | 1.70 | 19.4 |

## Diffusion

The mean squared displacement of O, in Å²:

| Time (ps) | 2170 K | 2480 K |
| --- | --- | --- |
| 0.1 | 0.91 | 1.20 |
| 0.2 | 1.78 | 2.58 |
| 0.3 | 2.58 | 4.00 |
| 0.4 | 3.34 | 5.42 |
| 0.7 | 5.42 | 9.49 |
| 1.2 | 8.67 | 15.75 |
| 1.9 | 12.84 | 24.24 |
| 3.1 | 19.58 | 38.03 |
| 5.0 | 30.07 | 60.04 |
| 7.5 | 43.90 | 89.10 |
| 10.0 | 57.93 | 118.50 |
| 12.5 | 71.38 | 147.32 |
| 15.0 | 86.00 | 172.79 |
| 17.5 | 100.17 | 201.50 |
| 20.0 | 114.37 | 229.28 |

The mean squared displacement of Mn, in Å²:

| Time (ps) | 2170 K | 2480 K |
| --- | --- | --- |
| 0.1 | 0.43 | 0.52 |
| 0.2 | 0.88 | 1.12 |
| 0.3 | 1.27 | 1.70 |
| 0.4 | 1.65 | 2.26 |
| 0.7 | 2.77 | 3.91 |
| 1.2 | 4.59 | 6.65 |
| 1.9 | 7.06 | 10.46 |
| 3.1 | 11.18 | 16.78 |
| 5.0 | 17.57 | 26.62 |
| 7.5 | 25.89 | 39.49 |
| 10.0 | 33.79 | 52.26 |
| 12.5 | 41.13 | 63.99 |
| 15.0 | 48.54 | 75.64 |
| 17.5 | 55.31 | 86.43 |
| 20.0 | 62.97 | 99.06 |

The mean squared displacement of Ni, in Å²:

| Time (ps) | 2170 K | 2480 K |
| --- | --- | --- |
| 0.1 | 0.50 | 0.60 |
| 0.2 | 1.05 | 1.34 |
| 0.3 | 1.51 | 2.00 |
| 0.4 | 1.94 | 2.65 |
| 0.7 | 3.23 | 4.54 |
| 1.2 | 5.32 | 7.59 |
| 1.9 | 8.16 | 11.73 |
| 3.1 | 12.99 | 18.69 |
| 5.0 | 20.26 | 29.67 |
| 7.5 | 29.68 | 43.67 |
| 10.0 | 39.74 | 57.89 |
| 12.5 | 48.93 | 69.86 |
| 15.0 | 58.55 | 81.80 |
| 17.5 | 69.13 | 94.30 |
| 20.0 | 77.20 | 107.17 |

The mean squared displacement of Hg, in Å²:

| Time (ps) | 2170 K | 2480 K |
| --- | --- | --- |
| 0.1 | 0.23 | 0.27 |
| 0.2 | 0.75 | 0.94 |
| 0.3 | 1.38 | 1.82 |
| 0.4 | 2.04 | 2.82 |
| 0.7 | 3.95 | 6.18 |
| 1.2 | 6.93 | 12.16 |
| 1.9 | 10.97 | 20.59 |
| 3.1 | 17.83 | 34.70 |
| 5.0 | 28.65 | 56.37 |
| 7.5 | 42.64 | 85.35 |
| 10.0 | 55.74 | 114.12 |
| 12.5 | 69.29 | 144.51 |
| 15.0 | 83.51 | 175.87 |
| 17.5 | 95.09 | 205.22 |
| 20.0 | 108.60 | 239.01 |

D is a sixth of the slope between a tenth and four tenths of the run, with an error from resampling the atoms. The table has it in 10⁻⁵ cm²/s, which is a tenth of an Å²/ps.

| Element | 2170 K | 2480 K |
| --- | --- | --- |
| O | 9.37 ± 0.56 | 18.73 ± 1.29 |
| Mn | 5.00 ± 0.39 | 7.97 ± 0.62 |
| Ni | 6.39 ± 0.65 | 8.52 ± 0.72 |
| Hg | 8.87 ± 1.08 | 20.22 ± 2.34 |

No ionic conductivity is given for a run that isn't fluid, or in which 3% of the anions or more are bonded to one another.

## Viscosity

The viscosity is V/kT times the integral of a shear stress's correlation with itself. Five independent shear stresses were followed, each in two halves of the run, and the error is the standard error of those ten. The table has the integral in mPa s against its upper limit.

| Limit (ps) | 2170 K | 2480 K |
| --- | --- | --- |
| 0.2 | 1.52 ± 0.04 | 1.09 ± 0.07 |
| 0.4 | 1.69 ± 0.10 | 1.21 ± 0.12 |
| 0.6 | 1.77 ± 0.13 | 1.23 ± 0.17 |
| 0.8 | 1.92 ± 0.15 | 1.25 ± 0.23 |
| 1.0 | 2.04 ± 0.18 | 1.20 ± 0.26 |
| 1.2 | 2.05 ± 0.22 | 1.24 ± 0.28 |
| 1.4 | 2.09 ± 0.23 | 1.28 ± 0.30 |
| 1.6 | 2.11 ± 0.24 | 1.30 ± 0.32 |
| 1.8 | 2.06 ± 0.26 | 1.33 ± 0.35 |
| 2.0 | 2.07 ± 0.29 | 1.31 ± 0.37 |
| 2.2 | 2.03 ± 0.32 | 1.29 ± 0.39 |
| 2.4 | 2.14 ± 0.37 | 1.20 ± 0.40 |
| 2.6 | 2.15 ± 0.41 | 1.25 ± 0.41 |
| 2.8 | 2.02 ± 0.43 | 1.37 ± 0.41 |
| 3.0 | 1.95 ± 0.40 | 1.46 ± 0.41 |
| 3.2 | 1.82 ± 0.41 | 1.54 ± 0.42 |
| 3.4 | 1.63 ± 0.39 | 1.55 ± 0.44 |
| 3.6 | 1.47 ± 0.37 | 1.54 ± 0.43 |
| 3.8 | 1.43 ± 0.33 | 1.62 ± 0.44 |
| 4.0 | 1.42 ± 0.30 | 1.57 ± 0.46 |

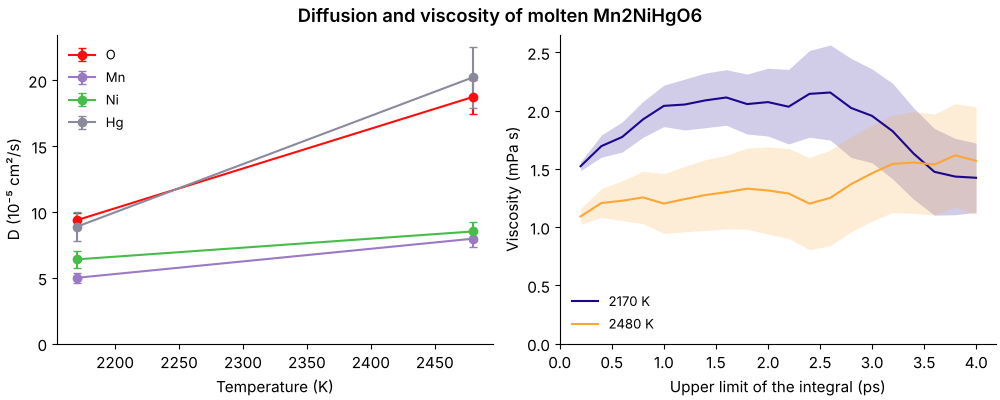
Each element's diffusion coefficient in molten Mn2NiHgO6 against temperature (left), and the Green–Kubo integral of its shear stress with its standard error (right). Its noise grows with the limit, so a viscosity is read from the first stretch that rises by under 15%, if there is one, and leaves out any later drift.

Noise grows with the limit, so the value taken is the mean over the first stretch, from 0.6, 1, 1.4 or 2 ps to twice that, in which the integral rises by under 15%. Half that stretch's change is added to its error in quadrature. Failing such a stretch the last is used, and gives only a lower limit if the rise is larger than the error. At 2170 K it is 2.07 ± 0.24 mPa s, from 1 to 2 ps. At 2480 K it is 1.23 ± 0.23 mPa s, from 0.6 to 1.2 ps.
